# Bound pairs of defects: Sn2B2OF8, polymorph S4

The nominal charges in Sn2B2OF8 are Sn +2, B +3, O -2 and F -1.

Defects of opposite charge attract, and two antisites that undo each other can sit side by side. So the cheapest neutral exchanges or pairs of vacancies were put in one cell and relaxed, the first on its chosen site and the second on the nearest site of its kind. A vacancy near its own interstitial wasn't tried. Such a pair may heal, but where it doesn't it can be much cheaper than the two apart. Such a cell is neutral, but its dipole still meets its images. That is taken away as for two point charges, of the size that the two have when apart, in the static permittivity, and half of it joins the error bar, taken at their nominal charges if those are larger.

The supercell of 78 atoms, the settings of VASP's r²SCAN+rVV10, the formation energy and the crystal's chemical potentials are those of the native point defects. There the perfect cell's energy was −762.5301 eV, and HSE06's band edges gave E_v = 0.896 eV and a gap of 5.41 eV.

## The O vacancy with the Sn vacancy

The two sites are 2.29 Å apart in the perfect crystal. VASP printed this energy after each step of the relaxation, in eV, and then these last iterations.

```
   1 F= -.72032787E+03 E0= -.72032785E+03  d E =-.586563E-04
   1 F= -.72263050E+03 E0= -.72263050E+03  d E =-.722630E+03
   2 F= -.72440971E+03 E0= -.72440971E+03  d E =-.724410E+03
   3 F= -.72401456E+03 E0= -.72401456E+03  d E =-.724015E+03
   4 F= -.72536571E+03 E0= -.72536571E+03  d E =-.725366E+03
   5 F= -.72427571E+03 E0= -.72427571E+03  d E =-.724276E+03
   6 F= -.72584608E+03 E0= -.72584608E+03  d E =-.725846E+03
   7 F= -.72567523E+03 E0= -.72567523E+03  d E =-.725675E+03
   8 F= -.72605940E+03 E0= -.72605940E+03  d E =-.726059E+03
   9 F= -.72588436E+03 E0= -.72588436E+03  d E =-.725884E+03
  10 F= -.72616324E+03 E0= -.72616324E+03  d E =-.726163E+03
  11 F= -.72619179E+03 E0= -.72619179E+03  d E =-.726192E+03
  12 F= -.72602771E+03 E0= -.72602771E+03  d E =-.726028E+03
  13 F= -.72624482E+03 E0= -.72624482E+03  d E =-.726245E+03
  14 F= -.72608873E+03 E0= -.72608873E+03  d E =-.726089E+03
  15 F= -.72626935E+03 E0= -.72626935E+03  d E =-.726269E+03
  16 F= -.72619591E+03 E0= -.72619591E+03  d E =-.726196E+03
  17 F= -.72630774E+03 E0= -.72630774E+03  d E =-.726308E+03
  18 F= -.72625872E+03 E0= -.72625872E+03  d E =-.726259E+03
  19 F= -.72632624E+03 E0= -.72632624E+03  d E =-.726326E+03
  20 F= -.72632875E+03 E0= -.72632875E+03  d E =-.726329E+03
  21 F= -.72631381E+03 E0= -.72631381E+03  d E =-.726314E+03
  22 F= -.72632231E+03 E0= -.72632231E+03  d E =-.726322E+03
  23 F= -.72627253E+03 E0= -.72627253E+03  d E =-.726273E+03
  24 F= -.72634016E+03 E0= -.72634016E+03  d E =-.726340E+03
  25 F= -.72632762E+03 E0= -.72632762E+03  d E =-.726328E+03
  26 F= -.72632952E+03 E0= -.72632952E+03  d E =-.726330E+03
  27 F= -.72629109E+03 E0= -.72629109E+03  d E =-.726291E+03
  28 F= -.72635253E+03 E0= -.72635253E+03  d E =-.726353E+03
  29 F= -.72634218E+03 E0= -.72634218E+03  d E =-.726342E+03
  30 F= -.72634962E+03 E0= -.72634962E+03  d E =-.726350E+03
  31 F= -.72632446E+03 E0= -.72632446E+03  d E =-.726324E+03
  32 F= -.72635992E+03 E0= -.72635992E+03  d E =-.726360E+03
  33 F= -.72634415E+03 E0= -.72634415E+03  d E =-.726344E+03
  34 F= -.72635273E+03 E0= -.72635273E+03  d E =-.726353E+03
  35 F= -.72630320E+03 E0= -.72630320E+03  d E =-.726303E+03
  36 F= -.72636189E+03 E0= -.72636189E+03  d E =-.726362E+03
  37 F= -.72634159E+03 E0= -.72634159E+03  d E =-.726342E+03
  38 F= -.72636615E+03 E0= -.72636615E+03  d E =-.726366E+03
  39 F= -.72636067E+03 E0= -.72636067E+03  d E =-.726361E+03
  40 F= -.72636474E+03 E0= -.72636474E+03  d E =-.726365E+03
  41 F= -.72635175E+03 E0= -.72635175E+03  d E =-.726352E+03
  42 F= -.72636203E+03 E0= -.72636203E+03  d E =-.726362E+03
  43 F= -.72633615E+03 E0= -.72633615E+03  d E =-.726336E+03
   1 F= -.72636195E+03 E0= -.72636195E+03  d E =-.176660E-43

       N       E                     dE             d eps       ncg     rms          rms(c)
...
DAV:   5    -0.726365479000E+03    0.22317E-01   -0.28278E-01   652   0.218E+00    0.538E-01
DAV:   6    -0.726365191197E+03    0.28780E-03   -0.44408E-02   624   0.666E-01    0.485E-01
DAV:   7    -0.726362158229E+03    0.30330E-02   -0.44117E-02   752   0.821E-01    0.166E-01
DAV:   8    -0.726362258603E+03   -0.10037E-03   -0.89837E-03   648   0.296E-01    0.148E-01
DAV:   9    -0.726361973249E+03    0.28535E-03   -0.17046E-03   568   0.158E-01    0.545E-02
DAV:  10    -0.726361950444E+03    0.22805E-04   -0.97529E-04   600   0.104E-01
   1 F= -.72636195E+03 E0= -.72636195E+03  d E =-.176660E-43

  free  energy   TOTEN  =      -726.36195044 eV
  energy  without entropy=     -726.36195044  energy(sigma->0) =     -726.36195044
```

With the other k-point the same atoms gave this.

```
   1 F= -.72634243E+03 E0= -.72634243E+03  d E =-.222362E-12
```

Among the native defects, the two relaxed states gave these values.

| State | E_defect − E_perfect (eV) | Far atoms' constant (V) | E_corr (eV) | E_f against the pure elements, at E_F = 0 (eV) |
|---|---|---|---|---|
| O vacancy at +2 | 3.838 | 0.103 | 0.450 | 0.40 |
| Sn vacancy at −2 | 31.835 | 0.335 | 1.327 | 7.03 |

The pair's cell lies −726.3619 − (−762.5301) = 36.168 eV from the perfect one, and its largest force ended at 0.218 eV/Å. The relaxation and the second sampling of k took 37 min of wall time on 16 CPU cores. Far apart the two are cheapest at charges +2 and −2, where they cost (3.838) + (0.450) + (31.835) + (1.327) = 37.451 eV, counting each one's difference and its correction. Two such point charges attract by 2.179 eV among their images and by 2.121 eV alone, so +0.058 eV is added to the pair's cell. Their binding energy is 37.451 − (36.226) = 1.22 ± 0.59 eV, where a positive value means that they attract. The error bar covers the k-points, the corrections and the three relaxations, and leaves out strain between images and the functional. With the removed atoms returned to their reservoirs, the pair costs 2.36 eV when F-rich and 2.36 eV when F-poor.

At the undoped crystal's Fermi level at 600 K a lone defect can take another charge. In their lowest charges there, the two cost 3.58 eV when F-rich and 3.05 eV when F-poor, so against those the neutral pair is bound by 1.22 and 0.69 eV. A charged pair wasn't tried, and could bind more.

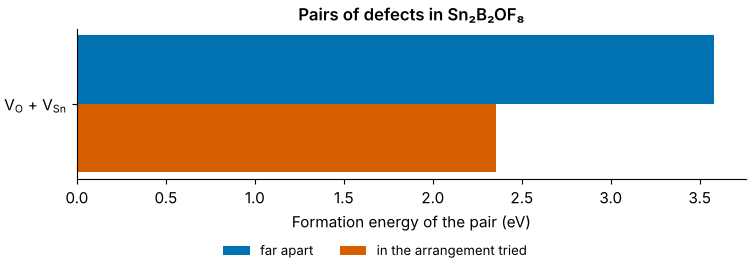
Each neutral pair's formation energy with its two defects far apart, and with the second on the nearest site of its kind to the first one's chosen site, which needn't be the closest pair in the crystal. The difference is their binding energy. A subscript is the site.

One arrangement of each pair was tried: the first defect on its chosen site, and the second on the nearest to that, which needn't be its own best. Another may bind more strongly.
